# The melt: density, structure, diffusion, conductivity and viscosity: BaSr2Br3Cl3, polymorph F1

The nominal charges in BaSr2Br3Cl3 are Ba +2, Sr +2, Br -1 and Cl -1.

Classical molecular dynamics of the melt in a learned interatomic potential, with diffusion from mean squared displacements and viscosity from the Green–Kubo relation. A melt has no memory of a polymorph, so this holds for the composition. The box holds 288 atoms for 82 ps, so the melt cannot part into two liquids or lose a gas as a real one might, and diffusion in so small a box is somewhat too slow. The nuclei are classical, and the potential has no explicit electrons.

A box of 288 atoms was melted at 1871 K and drawn out into a cube. Copies were run at 1.05, 1.2 and 1.35 times 1230 K, from which a slab of polymorph F1 showed signs of melting beside its melt in the runs on the crystal. The melting point may lie well below that. Each settled for 12 ps and was measured for 20 ps at zero pressure, and then ran for 50 ps at its mean volume with a weak thermostat. The time step was 3 fs.

A run is left out if it swelled to over 2.5 times the volume of the crystal at rest, as when something boils off, or if its volume drifted steadily by over 6% from the first three tenths of the measured stretch to the last three. So is any run hotter than one that swelled.

| T (K) | Volume over the crystal's | Drift (%) | Kept |
| --- | --- | --- | --- |
| 1290 | 1.36 ± 0.02 | 0.2 | yes |
| 1480 | 1.42 ± 0.02 | -0.3 | yes |
| 1660 | 1.47 ± 0.02 | -2.4 | yes |

## Density and heat capacity

The enthalpy is measured from the crystal at rest, whose volume is 27.97 Å³ per atom. Errors are from five blocks, and are doubled, since a melt's blocks are correlated. The density is 1.66054 × 73.181/V, where 73.181 is the mean atomic mass.

| T set (K) | T found (K) | Enthalpy (meV/atom) | V (Å³/atom) | Density (g/cm³) |
| --- | --- | --- | --- | --- |
| 1290 | 1303 | 511.0 ± 7.8 | 37.91 ± 0.48 | 3.205 ± 0.041 |
| 1480 | 1486 | 578.4 ± 14.3 | 39.59 ± 0.52 | 3.069 ± 0.040 |
| 1660 | 1641 | 638.2 ± 6.5 | 41.20 ± 0.51 | 2.950 ± 0.036 |

A melt that is still settling, or boiling, shows a drift. These are successive tenths of each measured stretch, as the enthalpy and V.

| Tenth | 1290 K | 1480 K | 1660 K |
| --- | --- | --- | --- |
| 1 | 503.4, 38.15 | 553.6, 38.37 | 650.3, 41.62 |
| 2 | 502.6, 37.50 | 575.9, 39.37 | 636.0, 41.11 |
| 3 | 506.1, 38.50 | 601.5, 40.44 | 644.3, 41.12 |
| 4 | 512.2, 38.14 | 598.9, 39.80 | 629.7, 42.22 |
| 5 | 505.0, 37.55 | 592.5, 40.29 | 643.1, 41.58 |
| 6 | 508.6, 37.60 | 585.1, 39.72 | 652.4, 41.86 |
| 7 | 504.2, 37.26 | 589.8, 40.13 | 650.1, 41.59 |
| 8 | 516.5, 37.27 | 560.5, 39.65 | 613.9, 40.07 |
| 9 | 530.1, 38.84 | 553.4, 39.02 | 621.4, 40.05 |
| 10 | 521.7, 38.31 | 572.4, 39.11 | 640.5, 40.76 |

A straight line's slope is Σ (T − T̄) y / Σ (T − T̄)², with the temperatures found, and its error is from the points' errors or their scatter, whichever is larger. With y = ln V the expansion is 14.06/57253 = 246 ± 52 × 10⁻⁶/K, and with y the enthalpy the heat capacity is 21519/57253 = 0.3759 meV/K per atom, or 4.36 ± 0.35 k.

## Structure

g(r) is the density of one element's atoms at a distance r from another's, over their mean density. It was gathered in steps of 0.05 Å, and is printed in steps of 0.1 Å from the first that isn't empty.

At 1290 K:

| r (Å) | Cl–Cl | Cl–Br | Cl–Sr | Cl–Ba | Br–Br | Br–Sr | Br–Ba | Sr–Sr | Sr–Ba | Ba–Ba |
| --- | --- | --- | --- | --- | --- | --- | --- | --- | --- | --- |
| 2.35 | 0 | 0 | 0.01 | 0 | 0 | 0 | 0 | 0 | 0 | 0 |
| 2.45 | 0 | 0 | 0.19 | 0.01 | 0 | 0 | 0 | 0 | 0 | 0 |
| 2.55 | 0 | 0 | 1.00 | 0.05 | 0 | 0.05 | 0 | 0 | 0 | 0 |
| 2.65 | 0 | 0 | 2.89 | 0.38 | 0 | 0.40 | 0.01 | 0 | 0 | 0 |
| 2.75 | 0.02 | 0 | 4.50 | 1.37 | 0 | 1.50 | 0.17 | 0 | 0 | 0 |
| 2.85 | 0.05 | 0.01 | 5.35 | 2.92 | 0 | 3.07 | 0.83 | 0 | 0 | 0 |
| 2.95 | 0.21 | 0.07 | 4.71 | 3.86 | 0.02 | 4.13 | 2.03 | 0 | 0 | 0 |
| 3.05 | 0.37 | 0.20 | 3.70 | 4.25 | 0.05 | 4.24 | 3.05 | 0 | 0 | 0 |
| 3.15 | 0.69 | 0.39 | 2.69 | 3.84 | 0.16 | 3.73 | 3.75 | 0 | 0 | 0 |
| 3.25 | 1.03 | 0.70 | 1.97 | 3.06 | 0.35 | 2.98 | 3.86 | 0 | 0 | 0 |
| 3.35 | 1.32 | 1.05 | 1.41 | 2.39 | 0.66 | 2.21 | 3.53 | 0 | 0 | 0 |
| 3.45 | 1.60 | 1.31 | 0.99 | 1.78 | 0.91 | 1.70 | 2.90 | 0.01 | 0 | 0 |
| 3.55 | 1.74 | 1.59 | 0.74 | 1.47 | 1.26 | 1.25 | 2.32 | 0.02 | 0.01 | 0 |
| 3.65 | 1.86 | 1.82 | 0.64 | 1.03 | 1.49 | 0.97 | 1.75 | 0.06 | 0.03 | 0 |
| 3.75 | 1.79 | 1.90 | 0.60 | 0.79 | 1.64 | 0.77 | 1.33 | 0.12 | 0.03 | 0 |
| 3.85 | 1.76 | 1.90 | 0.46 | 0.70 | 1.86 | 0.63 | 1.09 | 0.27 | 0.08 | 0 |
| 3.95 | 1.60 | 1.87 | 0.41 | 0.60 | 1.80 | 0.58 | 0.90 | 0.37 | 0.16 | 0.06 |
| 4.05 | 1.53 | 1.71 | 0.39 | 0.53 | 1.84 | 0.53 | 0.75 | 0.58 | 0.30 | 0.11 |
| 4.15 | 1.38 | 1.63 | 0.40 | 0.49 | 1.65 | 0.47 | 0.68 | 0.84 | 0.53 | 0.33 |
| 4.25 | 1.30 | 1.52 | 0.38 | 0.42 | 1.54 | 0.47 | 0.59 | 1.06 | 0.75 | 0.42 |
| 4.35 | 1.21 | 1.39 | 0.37 | 0.44 | 1.48 | 0.47 | 0.52 | 1.46 | 0.92 | 0.51 |
| 4.45 | 1.12 | 1.26 | 0.39 | 0.40 | 1.36 | 0.48 | 0.51 | 1.65 | 1.29 | 0.66 |
| 4.55 | 0.99 | 1.16 | 0.42 | 0.42 | 1.19 | 0.48 | 0.51 | 1.86 | 1.50 | 0.98 |
| 4.65 | 0.95 | 1.07 | 0.46 | 0.43 | 1.16 | 0.51 | 0.45 | 2.00 | 1.64 | 1.30 |
| 4.75 | 0.91 | 1.01 | 0.48 | 0.46 | 1.04 | 0.49 | 0.50 | 2.01 | 1.82 | 1.48 |
| 4.85 | 0.90 | 0.92 | 0.51 | 0.45 | 0.99 | 0.56 | 0.47 | 1.91 | 2.02 | 1.65 |
| 4.95 | 0.87 | 0.89 | 0.57 | 0.56 | 0.90 | 0.58 | 0.53 | 1.98 | 2.05 | 1.82 |
| 5.05 | 0.83 | 0.89 | 0.61 | 0.56 | 0.85 | 0.60 | 0.54 | 1.80 | 1.99 | 1.86 |
| 5.15 | 0.85 | 0.86 | 0.67 | 0.61 | 0.84 | 0.65 | 0.57 | 1.77 | 1.99 | 2.12 |
| 5.25 | 0.86 | 0.85 | 0.72 | 0.64 | 0.84 | 0.66 | 0.59 | 1.69 | 1.95 | 1.98 |
| 5.35 | 0.91 | 0.86 | 0.82 | 0.69 | 0.81 | 0.76 | 0.63 | 1.64 | 1.86 | 1.88 |
| 5.45 | 1.02 | 0.90 | 0.84 | 0.74 | 0.82 | 0.80 | 0.69 | 1.51 | 1.76 | 1.94 |
| 5.55 | 0.97 | 0.92 | 0.91 | 0.79 | 0.84 | 0.85 | 0.74 | 1.43 | 1.60 | 1.92 |
| 5.65 | 1.01 | 0.97 | 1.00 | 0.88 | 0.88 | 0.96 | 0.79 | 1.33 | 1.48 | 1.67 |
| 5.75 | 1.02 | 1.00 | 1.03 | 0.96 | 0.89 | 1.00 | 0.84 | 1.18 | 1.43 | 1.64 |
| 5.85 | 0.94 | 0.99 | 1.12 | 0.99 | 0.94 | 1.04 | 0.89 | 1.06 | 1.34 | 1.52 |
| 5.95 | 0.99 | 1.00 | 1.17 | 1.09 | 0.98 | 1.12 | 0.95 | 1.00 | 1.27 | 1.54 |

At 1480 K:

| r (Å) | Cl–Cl | Cl–Br | Cl–Sr | Cl–Ba | Br–Br | Br–Sr | Br–Ba | Sr–Sr | Sr–Ba | Ba–Ba |
| --- | --- | --- | --- | --- | --- | --- | --- | --- | --- | --- |
| 2.35 | 0 | 0 | 0.03 | 0 | 0 | 0 | 0 | 0 | 0 | 0 |
| 2.45 | 0 | 0 | 0.25 | 0.02 | 0 | 0 | 0 | 0 | 0 | 0 |
| 2.55 | 0 | 0 | 1.23 | 0.10 | 0 | 0.10 | 0 | 0 | 0 | 0 |
| 2.65 | 0.01 | 0 | 3.12 | 0.51 | 0 | 0.57 | 0.03 | 0 | 0 | 0 |
| 2.75 | 0.02 | 0 | 4.73 | 1.52 | 0 | 1.67 | 0.23 | 0 | 0 | 0 |
| 2.85 | 0.10 | 0.02 | 5.10 | 2.87 | 0 | 3.13 | 1.00 | 0 | 0 | 0 |
| 2.95 | 0.24 | 0.08 | 4.57 | 3.91 | 0.02 | 4.05 | 2.07 | 0 | 0 | 0 |
| 3.05 | 0.44 | 0.21 | 3.73 | 4.05 | 0.10 | 3.99 | 3.24 | 0 | 0 | 0 |
| 3.15 | 0.68 | 0.35 | 2.71 | 3.40 | 0.19 | 3.53 | 3.81 | 0 | 0 | 0 |
| 3.25 | 0.97 | 0.64 | 1.97 | 3.01 | 0.40 | 2.90 | 3.77 | 0 | 0 | 0 |
| 3.35 | 1.39 | 0.95 | 1.49 | 2.33 | 0.66 | 2.15 | 3.51 | 0 | 0 | 0 |
| 3.45 | 1.55 | 1.25 | 1.07 | 1.82 | 0.89 | 1.68 | 2.80 | 0.01 | 0 | 0 |
| 3.55 | 1.73 | 1.51 | 0.82 | 1.37 | 1.21 | 1.32 | 2.17 | 0.03 | 0.01 | 0 |
| 3.65 | 1.81 | 1.67 | 0.71 | 1.07 | 1.43 | 0.98 | 1.76 | 0.09 | 0.02 | 0 |
| 3.75 | 1.86 | 1.71 | 0.57 | 0.96 | 1.61 | 0.83 | 1.39 | 0.11 | 0.02 | 0.01 |
| 3.85 | 1.78 | 1.76 | 0.51 | 0.68 | 1.71 | 0.64 | 1.09 | 0.28 | 0.13 | 0.07 |
| 3.95 | 1.64 | 1.77 | 0.45 | 0.57 | 1.71 | 0.64 | 0.92 | 0.41 | 0.20 | 0.10 |
| 4.05 | 1.64 | 1.68 | 0.45 | 0.50 | 1.75 | 0.51 | 0.78 | 0.63 | 0.30 | 0.26 |
| 4.15 | 1.50 | 1.57 | 0.41 | 0.47 | 1.63 | 0.46 | 0.70 | 0.88 | 0.50 | 0.25 |
| 4.25 | 1.39 | 1.47 | 0.41 | 0.44 | 1.52 | 0.46 | 0.58 | 1.17 | 0.64 | 0.55 |
| 4.35 | 1.34 | 1.41 | 0.40 | 0.47 | 1.45 | 0.46 | 0.58 | 1.49 | 0.98 | 0.64 |
| 4.45 | 1.18 | 1.30 | 0.48 | 0.45 | 1.38 | 0.47 | 0.54 | 1.68 | 1.11 | 0.89 |
| 4.55 | 1.08 | 1.22 | 0.46 | 0.43 | 1.27 | 0.45 | 0.55 | 1.71 | 1.51 | 1.03 |
| 4.65 | 0.96 | 1.14 | 0.51 | 0.43 | 1.17 | 0.51 | 0.49 | 1.90 | 1.50 | 1.41 |
| 4.75 | 0.95 | 1.04 | 0.51 | 0.47 | 1.12 | 0.53 | 0.50 | 1.99 | 1.72 | 1.59 |
| 4.85 | 0.91 | 0.98 | 0.52 | 0.49 | 1.00 | 0.54 | 0.50 | 1.88 | 1.72 | 1.82 |
| 4.95 | 0.90 | 0.96 | 0.60 | 0.53 | 0.96 | 0.58 | 0.52 | 1.89 | 1.89 | 1.90 |
| 5.05 | 0.89 | 0.87 | 0.64 | 0.54 | 0.95 | 0.61 | 0.56 | 1.82 | 1.91 | 1.86 |
| 5.15 | 0.87 | 0.87 | 0.68 | 0.60 | 0.92 | 0.67 | 0.58 | 1.82 | 1.85 | 1.99 |
| 5.25 | 0.88 | 0.91 | 0.73 | 0.67 | 0.89 | 0.71 | 0.60 | 1.67 | 1.72 | 2.04 |
| 5.35 | 0.96 | 0.91 | 0.79 | 0.68 | 0.89 | 0.73 | 0.62 | 1.70 | 1.67 | 1.99 |
| 5.45 | 0.93 | 0.91 | 0.85 | 0.69 | 0.87 | 0.82 | 0.72 | 1.60 | 1.60 | 1.93 |
| 5.55 | 0.98 | 0.95 | 0.90 | 0.80 | 0.87 | 0.83 | 0.73 | 1.40 | 1.57 | 1.82 |
| 5.65 | 0.97 | 0.95 | 1.00 | 0.84 | 0.86 | 0.93 | 0.79 | 1.36 | 1.54 | 1.85 |
| 5.75 | 0.97 | 0.99 | 1.06 | 0.87 | 0.94 | 0.96 | 0.85 | 1.27 | 1.41 | 1.59 |
| 5.85 | 0.96 | 1.02 | 1.09 | 0.96 | 0.94 | 1.04 | 0.87 | 1.18 | 1.33 | 1.49 |
| 5.95 | 0.92 | 1.01 | 1.17 | 1.00 | 0.97 | 1.09 | 0.94 | 1.05 | 1.27 | 1.51 |

At 1660 K:

| r (Å) | Cl–Cl | Cl–Br | Cl–Sr | Cl–Ba | Br–Br | Br–Sr | Br–Ba | Sr–Sr | Sr–Ba | Ba–Ba |
| --- | --- | --- | --- | --- | --- | --- | --- | --- | --- | --- |
| 2.35 | 0 | 0 | 0.06 | 0 | 0 | 0 | 0 | 0 | 0 | 0 |
| 2.45 | 0 | 0 | 0.41 | 0.02 | 0 | 0.01 | 0 | 0 | 0 | 0 |
| 2.55 | 0 | 0 | 1.64 | 0.14 | 0 | 0.19 | 0.01 | 0 | 0 | 0 |
| 2.65 | 0 | 0 | 3.16 | 0.83 | 0 | 0.81 | 0.09 | 0 | 0 | 0 |
| 2.75 | 0.02 | 0.01 | 4.60 | 1.95 | 0 | 2.01 | 0.39 | 0 | 0 | 0 |
| 2.85 | 0.11 | 0.03 | 4.94 | 3.16 | 0.01 | 3.24 | 1.08 | 0 | 0 | 0 |
| 2.95 | 0.24 | 0.11 | 4.37 | 3.75 | 0.04 | 3.87 | 2.36 | 0 | 0 | 0 |
| 3.05 | 0.49 | 0.23 | 3.44 | 3.73 | 0.11 | 3.82 | 3.28 | 0 | 0 | 0 |
| 3.15 | 0.71 | 0.48 | 2.56 | 3.60 | 0.23 | 3.41 | 3.57 | 0 | 0 | 0 |
| 3.25 | 0.93 | 0.67 | 1.93 | 2.88 | 0.40 | 2.78 | 3.44 | 0 | 0 | 0 |
| 3.35 | 1.34 | 0.94 | 1.51 | 2.27 | 0.75 | 2.22 | 3.18 | 0.01 | 0 | 0 |
| 3.45 | 1.50 | 1.24 | 1.12 | 1.71 | 0.96 | 1.73 | 2.60 | 0.03 | 0.01 | 0 |
| 3.55 | 1.64 | 1.41 | 0.83 | 1.53 | 1.18 | 1.33 | 2.05 | 0.05 | 0.01 | 0 |
| 3.65 | 1.79 | 1.60 | 0.69 | 1.03 | 1.39 | 1.03 | 1.60 | 0.11 | 0.03 | 0 |
| 3.75 | 1.69 | 1.65 | 0.58 | 0.86 | 1.58 | 0.85 | 1.32 | 0.17 | 0.08 | 0.04 |
| 3.85 | 1.64 | 1.69 | 0.47 | 0.75 | 1.57 | 0.69 | 1.08 | 0.30 | 0.14 | 0.08 |
| 3.95 | 1.61 | 1.62 | 0.49 | 0.68 | 1.65 | 0.64 | 0.91 | 0.53 | 0.25 | 0.07 |
| 4.05 | 1.56 | 1.62 | 0.47 | 0.55 | 1.60 | 0.59 | 0.83 | 0.58 | 0.40 | 0.24 |
| 4.15 | 1.41 | 1.54 | 0.43 | 0.54 | 1.54 | 0.57 | 0.72 | 0.83 | 0.55 | 0.26 |
| 4.25 | 1.37 | 1.47 | 0.44 | 0.51 | 1.49 | 0.51 | 0.65 | 1.07 | 0.76 | 0.58 |
| 4.35 | 1.33 | 1.35 | 0.42 | 0.48 | 1.43 | 0.54 | 0.63 | 1.38 | 0.98 | 0.77 |
| 4.45 | 1.20 | 1.28 | 0.43 | 0.50 | 1.40 | 0.51 | 0.53 | 1.58 | 1.23 | 0.67 |
| 4.55 | 1.10 | 1.25 | 0.47 | 0.50 | 1.30 | 0.52 | 0.54 | 1.66 | 1.39 | 0.97 |
| 4.65 | 1.03 | 1.14 | 0.49 | 0.52 | 1.19 | 0.51 | 0.60 | 1.61 | 1.53 | 1.11 |
| 4.75 | 1.03 | 1.07 | 0.50 | 0.49 | 1.14 | 0.51 | 0.52 | 1.64 | 1.78 | 1.44 |
| 4.85 | 0.95 | 1.01 | 0.55 | 0.54 | 1.08 | 0.57 | 0.55 | 1.77 | 1.76 | 1.55 |
| 4.95 | 0.98 | 0.96 | 0.60 | 0.55 | 1.04 | 0.57 | 0.56 | 1.82 | 1.81 | 1.57 |
| 5.05 | 0.95 | 0.98 | 0.65 | 0.58 | 0.99 | 0.64 | 0.60 | 1.78 | 1.94 | 1.61 |
| 5.15 | 0.91 | 0.94 | 0.68 | 0.62 | 0.93 | 0.66 | 0.62 | 1.77 | 1.92 | 1.65 |
| 5.25 | 0.96 | 0.95 | 0.75 | 0.69 | 0.88 | 0.72 | 0.64 | 1.65 | 1.77 | 1.79 |
| 5.35 | 1.02 | 0.92 | 0.79 | 0.73 | 0.89 | 0.73 | 0.63 | 1.54 | 1.78 | 1.61 |
| 5.45 | 0.95 | 0.93 | 0.82 | 0.74 | 0.90 | 0.81 | 0.73 | 1.55 | 1.67 | 1.51 |
| 5.55 | 0.98 | 0.96 | 0.89 | 0.80 | 0.93 | 0.83 | 0.72 | 1.40 | 1.58 | 1.69 |
| 5.65 | 0.99 | 0.97 | 0.94 | 0.89 | 0.96 | 0.91 | 0.85 | 1.31 | 1.60 | 1.49 |
| 5.75 | 0.97 | 0.97 | 1.01 | 0.91 | 0.93 | 0.97 | 0.84 | 1.20 | 1.48 | 1.54 |
| 5.85 | 0.94 | 0.98 | 1.10 | 0.99 | 0.97 | 1.00 | 0.89 | 1.10 | 1.33 | 1.29 |
| 5.95 | 0.91 | 0.96 | 1.13 | 1.00 | 0.95 | 0.99 | 0.93 | 1.04 | 1.35 | 1.23 |

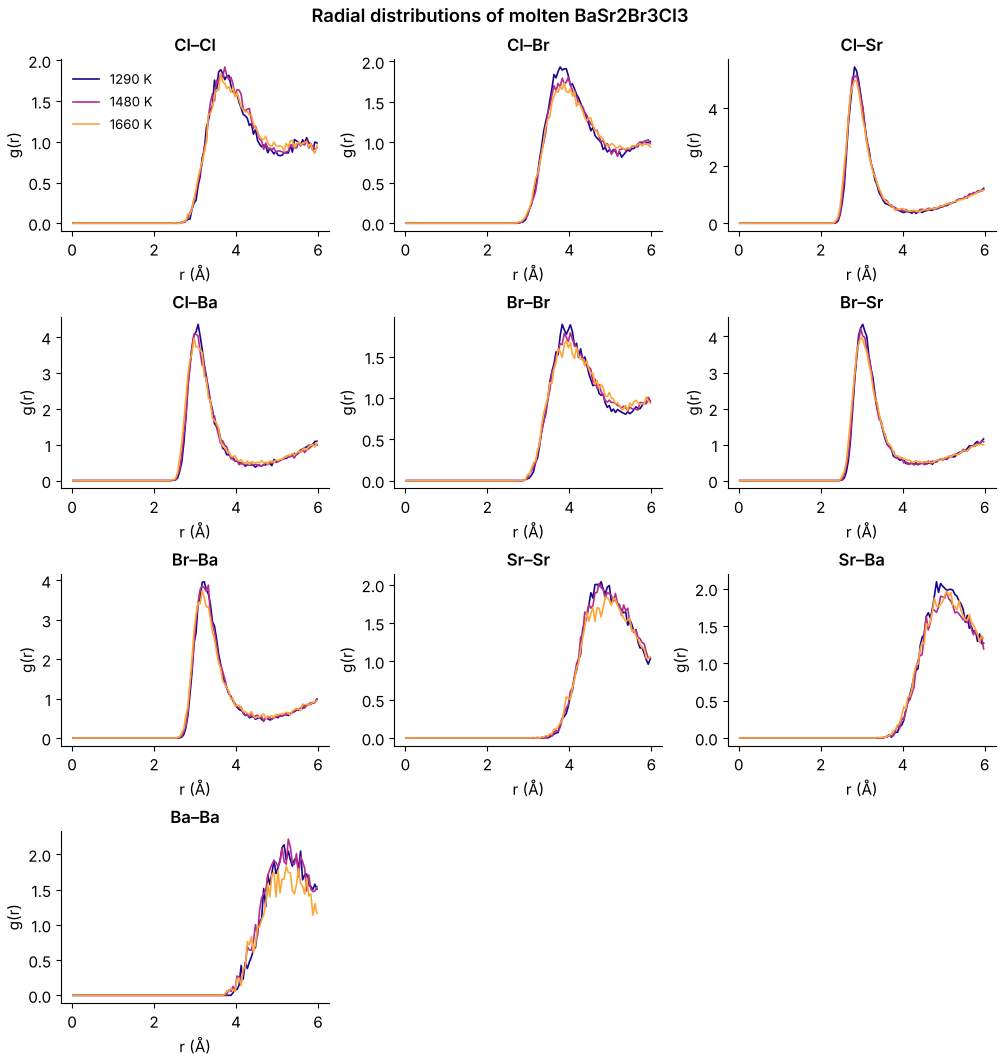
The radial distribution of each pair of elements in molten BaSr2Br3Cl3, at 1290, 1480 and 1660 K.

The number of neighbours is the integral of 4πr²ρ g(r) out to the minimum after the first peak, on the finer steps. A peak under 0.8 doesn't count, and a pair is left out unless g(r), smoothed, then falls to under 1 and under 0.6 of the peak within the range gathered.

| T (K) | Pair | Peak (Å) | Height | Minimum (Å) | Of the second round the first | Of the first round the second |
| --- | --- | --- | --- | --- | --- | --- |
| 1290 | Cl–Cl | 3.62 | 1.9 | 5.10 | 4.68 | 4.68 |
| 1480 | Cl–Cl | 3.73 | 1.9 | 5.20 | 4.89 | 4.89 |
| 1290 | Cl–Br | 3.78 | 1.9 | 5.30 | 5.39 | 5.39 |
| 1480 | Cl–Br | 3.98 | 1.8 | 5.20 | 4.83 | 4.83 |
| 1660 | Cl–Br | 3.88 | 1.7 | 5.40 | 5.17 | 5.17 |
| 1290 | Cl–Sr | 2.83 | 5.4 | 4.25 | 2.30 | 3.45 |
| 1480 | Cl–Sr | 2.88 | 5.1 | 4.30 | 2.29 | 3.44 |
| 1660 | Cl–Sr | 2.83 | 5.0 | 4.40 | 2.24 | 3.36 |
| 1290 | Cl–Ba | 3.08 | 4.4 | 4.50 | 1.22 | 3.67 |
| 1480 | Cl–Ba | 2.98 | 4.1 | 4.60 | 1.20 | 3.59 |
| 1660 | Cl–Ba | 2.98 | 4.0 | 4.35 | 1.10 | 3.30 |
| 1290 | Br–Br | 4.03 | 1.9 | 5.40 | 5.40 | 5.40 |
| 1480 | Br–Br | 4.03 | 1.8 | 5.60 | 5.80 | 5.80 |
| 1660 | Br–Br | 3.93 | 1.7 | 5.35 | 4.91 | 4.91 |
| 1290 | Br–Sr | 3.03 | 4.3 | 4.40 | 2.36 | 3.54 |
| 1480 | Br–Sr | 2.98 | 4.2 | 4.35 | 2.22 | 3.33 |
| 1660 | Br–Sr | 2.98 | 4.0 | 4.70 | 2.44 | 3.66 |
| 1290 | Br–Ba | 3.23 | 4.0 | 4.70 | 1.41 | 4.23 |
| 1480 | Br–Ba | 3.33 | 3.9 | 4.70 | 1.37 | 4.11 |
| 1660 | Br–Ba | 3.18 | 3.7 | 4.55 | 1.23 | 3.70 |

## Diffusion

The mean squared displacement of Cl, in Å²:

| Time (ps) | 1290 K | 1480 K | 1660 K |
| --- | --- | --- | --- |
| 0.1 | 0.52 | 0.59 | 0.69 |
| 0.2 | 0.95 | 1.12 | 1.37 |
| 0.3 | 1.28 | 1.54 | 1.94 |
| 0.4 | 1.58 | 1.93 | 2.48 |
| 0.7 | 2.42 | 3.01 | 4.03 |
| 1.2 | 3.67 | 4.71 | 6.52 |
| 1.9 | 5.38 | 6.99 | 10.05 |
| 3.1 | 8.21 | 10.92 | 15.99 |
| 5.0 | 12.73 | 17.19 | 25.41 |
| 7.5 | 19.15 | 26.04 | 37.68 |
| 10.0 | 25.22 | 34.32 | 49.10 |
| 12.5 | 31.29 | 42.58 | 60.16 |
| 15.0 | 36.86 | 51.88 | 71.18 |
| 17.5 | 42.74 | 60.89 | 82.16 |
| 20.0 | 48.04 | 69.17 | 92.38 |

The mean squared displacement of Br, in Å²:

| Time (ps) | 1290 K | 1480 K | 1660 K |
| --- | --- | --- | --- |
| 0.1 | 0.31 | 0.35 | 0.41 |
| 0.2 | 0.79 | 0.90 | 1.08 |
| 0.3 | 1.17 | 1.37 | 1.70 |
| 0.4 | 1.50 | 1.80 | 2.27 |
| 0.7 | 2.33 | 2.92 | 3.86 |
| 1.2 | 3.58 | 4.62 | 6.36 |
| 1.9 | 5.21 | 6.96 | 9.87 |
| 3.1 | 8.00 | 11.12 | 15.81 |
| 5.0 | 12.36 | 17.53 | 25.40 |
| 7.5 | 18.40 | 26.49 | 38.60 |
| 10.0 | 24.78 | 34.59 | 51.69 |
| 12.5 | 31.28 | 42.70 | 63.52 |
| 15.0 | 38.07 | 51.19 | 76.26 |
| 17.5 | 44.65 | 59.05 | 88.69 |
| 20.0 | 51.69 | 66.69 | 100.65 |

The mean squared displacement of Sr, in Å²:

| Time (ps) | 1290 K | 1480 K | 1660 K |
| --- | --- | --- | --- |
| 0.1 | 0.26 | 0.29 | 0.34 |
| 0.2 | 0.60 | 0.69 | 0.83 |
| 0.3 | 0.88 | 1.04 | 1.27 |
| 0.4 | 1.12 | 1.34 | 1.69 |
| 0.7 | 1.71 | 2.13 | 2.79 |
| 1.2 | 2.55 | 3.32 | 4.49 |
| 1.9 | 3.67 | 4.88 | 6.77 |
| 3.1 | 5.53 | 7.48 | 10.51 |
| 5.0 | 8.32 | 11.44 | 16.22 |
| 7.5 | 12.31 | 16.79 | 23.51 |
| 10.0 | 15.90 | 21.97 | 30.20 |
| 12.5 | 19.80 | 27.29 | 36.94 |
| 15.0 | 23.50 | 32.80 | 44.84 |
| 17.5 | 27.54 | 37.97 | 51.33 |
| 20.0 | 30.96 | 43.43 | 57.68 |

The mean squared displacement of Ba, in Å²:

| Time (ps) | 1290 K | 1480 K | 1660 K |
| --- | --- | --- | --- |
| 0.1 | 0.19 | 0.21 | 0.25 |
| 0.2 | 0.51 | 0.58 | 0.70 |
| 0.3 | 0.81 | 0.94 | 1.15 |
| 0.4 | 1.05 | 1.25 | 1.57 |
| 0.7 | 1.60 | 2.01 | 2.68 |
| 1.2 | 2.32 | 3.05 | 4.33 |
| 1.9 | 3.23 | 4.42 | 6.46 |
| 3.1 | 4.63 | 6.66 | 9.84 |
| 5.0 | 6.74 | 10.25 | 15.26 |
| 7.5 | 9.67 | 15.26 | 23.77 |
| 10.0 | 12.92 | 20.19 | 32.27 |
| 12.5 | 15.72 | 24.97 | 40.95 |
| 15.0 | 19.38 | 29.19 | 52.32 |
| 17.5 | 22.39 | 33.77 | 61.93 |
| 20.0 | 25.65 | 38.38 | 71.53 |

D is a sixth of the slope between a tenth and four tenths of the run, with an error from resampling the atoms. The table has it in 10⁻⁵ cm²/s, which is a tenth of an Å²/ps.

| Element | 1290 K | 1480 K | 1660 K |
| --- | --- | --- | --- |
| Cl | 3.91 ± 0.26 | 5.78 ± 0.35 | 7.41 ± 0.48 |
| Br | 4.36 ± 0.31 | 5.44 ± 0.31 | 8.32 ± 0.58 |
| Sr | 2.52 ± 0.19 | 3.54 ± 0.32 | 4.62 ± 0.36 |
| Ba | 2.10 ± 0.28 | 3.10 ± 0.34 | 6.30 ± 0.70 |

## Ionic conductivity

If the ions moved independently with their nominal charges, σ would be Σ N q² D / (V kT), which is 16.02 S/cm when q is in e, D in Å²/ps, V in Å³ and kT in eV. At 1290 K that is 16.02 × (96 × 1² × 0.3912 + 96 × 1² × 0.4363 + 64 × 2² × 0.2517 + 32 × 2² × 0.2104)/(10918 × 0.1112) = 2.26 S/cm. Ions that are bound in a complex move together and carry less. So the second value uses the growth of the squared total dipole, Σ q r, between 1 and 3 ps, in the place of 6 t Σ N q² D. Its error is from five blocks.

| T (K) | Independent (S/cm) | Dipole's growth over 6 t V (e²/Å ps) | Together (S/cm) |
| --- | --- | --- | --- |
| 1290 | 2.26 ± 0.09 | 1.52e-2 ± 3.76e-3 | 2.19 ± 0.54 |
| 1480 | 2.62 ± 0.11 | 1.62e-2 ± 3.18e-3 | 2.03 ± 0.40 |
| 1660 | 3.30 ± 0.14 | 2.47e-2 ± 2.17e-3 | 2.77 ± 0.24 |

## Viscosity

The viscosity is V/kT times the integral of a shear stress's correlation with itself. Five independent shear stresses were followed, each in two halves of the run, and the error is the standard error of those ten. The table has the integral in mPa s against its upper limit.

| Limit (ps) | 1290 K | 1480 K | 1660 K |
| --- | --- | --- | --- |
| 0.2 | 1.10 ± 0.09 | 0.98 ± 0.05 | 0.95 ± 0.05 |
| 0.4 | 1.46 ± 0.13 | 1.23 ± 0.09 | 1.13 ± 0.09 |
| 0.6 | 1.70 ± 0.15 | 1.33 ± 0.11 | 1.21 ± 0.11 |
| 0.8 | 1.87 ± 0.18 | 1.37 ± 0.15 | 1.24 ± 0.12 |
| 1.0 | 1.98 ± 0.20 | 1.42 ± 0.15 | 1.29 ± 0.15 |
| 1.2 | 2.14 ± 0.25 | 1.39 ± 0.15 | 1.29 ± 0.20 |
| 1.4 | 2.25 ± 0.30 | 1.40 ± 0.16 | 1.26 ± 0.20 |
| 1.6 | 2.34 ± 0.32 | 1.44 ± 0.19 | 1.23 ± 0.20 |
| 1.8 | 2.41 ± 0.34 | 1.47 ± 0.20 | 1.31 ± 0.21 |
| 2.0 | 2.44 ± 0.36 | 1.49 ± 0.21 | 1.38 ± 0.19 |
| 2.2 | 2.45 ± 0.37 | 1.55 ± 0.23 | 1.40 ± 0.20 |
| 2.4 | 2.47 ± 0.40 | 1.60 ± 0.24 | 1.39 ± 0.22 |
| 2.6 | 2.54 ± 0.45 | 1.63 ± 0.23 | 1.42 ± 0.23 |
| 2.8 | 2.60 ± 0.50 | 1.63 ± 0.22 | 1.44 ± 0.24 |
| 3.0 | 2.63 ± 0.55 | 1.66 ± 0.21 | 1.45 ± 0.26 |
| 3.2 | 2.60 ± 0.61 | 1.68 ± 0.20 | 1.49 ± 0.27 |
| 3.4 | 2.58 ± 0.64 | 1.69 ± 0.17 | 1.46 ± 0.27 |
| 3.6 | 2.54 ± 0.67 | 1.69 ± 0.16 | 1.43 ± 0.27 |
| 3.8 | 2.53 ± 0.70 | 1.69 ± 0.17 | 1.41 ± 0.26 |
| 4.0 | 2.61 ± 0.72 | 1.63 ± 0.19 | 1.39 ± 0.27 |

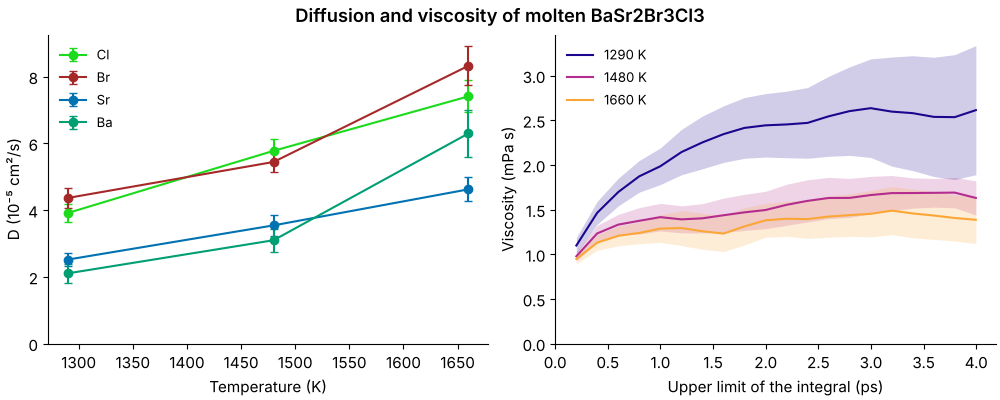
Each element's diffusion coefficient in molten BaSr2Br3Cl3 against temperature (left), and the Green–Kubo integral of its shear stress with its standard error (right). Its noise grows with the limit, so a viscosity is read from the first stretch that rises by under 15%, if there is one, and leaves out any later drift.

Noise grows with the limit, so the value taken is the mean over the first stretch, from 0.6, 1, 1.4 or 2 ps to twice that, in which the integral rises by under 15%. Half that stretch's change is added to its error in quadrature. Failing such a stretch the last is used, and gives only a lower limit if the rise is larger than the error. At 1290 K it is 2.55 ± 0.55 mPa s, from 2 to 4 ps. At 1480 K it is 1.38 ± 0.14 mPa s, from 0.6 to 1.2 ps. At 1660 K it is 1.26 ± 0.15 mPa s, from 0.6 to 1.2 ps.
